# The statistical mechanics of LiAgH2O2

The nominal charges in LiAgH2O2 are Li +1, Ag +1, H +1 and O -2. This works out the orderings within each of its polymorphs, which polymorph is lowest at each temperature, and whether it would split into other compounds. These energies come from a learned interatomic potential, not from DFT, and are for static structures at zero pressure. Heights are in meV per atom above the lowest state that the search found. A structure is given by its space group, its conventional cell in Å and degrees, and one atom of each site, with its Wyckoff position and fractional coordinates. Wave vectors and meshes refer to the primitive cell that was calculated, which isn't always the one printed. An atom's neighbours are those within 1.2 times the distance of its nearest, with each distance scaled by the two atoms' covalent radii, and any within the sum of those radii.

## Exchanges

The energy in eV to exchange two atoms and relax, from the cheapest to the dearest exchange tried:
In S1, in a cell of 48 atoms: H with Li, 1.23 to 1.91; H with Ag, 1.22 to 1.98; Li with Ag, 1.37 to 1.56.
In S2, in a cell of 48 atoms: H with Li, 0.75 to 1.72; H with Ag, 1.30 to 2.07; Li with Ag, 1.09 to 1.44.
In S3, in a cell of 48 atoms: H with Li, 0.58 to 1.64; H with Ag, 1.45 to 2.07; Li with Ag, 1.08 to 1.42.
In S5, in a cell of 36 atoms: H with Li, 0.29 to 1.53; H with Ag, 1.43 to 1.97; Li with Ag, 0.92 to 1.70.
In S7, in a cell of 48 atoms: H with Li, 0.75 to 1.71; H with Ag, 1.25 to 1.80; Li with Ag, 1.40 to 1.69.
In S8, in a cell of 48 atoms: H with Li, 1.28 to 1.85; H with Ag, 0.27 to 2.10; Li with Ag, 1.20 to 1.64.
In S10, in a cell of 48 atoms: H with Li, 0.70 to 1.99; H with Ag, 0.30 to 2.12; Li with Ag, 1.23 to 1.52.
In S19, in a cell of 48 atoms: H with Li, 0.31 to 1.57; H with Ag, 1.26 to 2.03; Li with Ag, 1.33 to 1.52.
In S24, in a cell of 48 atoms: H with Li, 0.25 to 1.63; H with Ag, 1.04 to 2.06; Li with Ag, 1.41 to 1.62.
In S33, in a cell of 48 atoms: H with Li, 0.56 to 1.86; H with Ag, 1.39 to 1.99; Li with Ag, 1.13 to 1.52.
In S40, in a cell of 48 atoms: H with Li, -0.23 to 1.82; H with Ag, 1.40 to 2.33; Li with Ag, 1.14 to 1.57.
In S49, in a cell of 48 atoms: H with Li, 0.33 to 1.82; H with Ag, 0.41 to 1.97; Li with Ag, 1.26 to 1.53.

## Framework F1

Framework F1 was taken from state S5. In its cell of 36 atoms, H and Li share sites, which gives 18564 arrangements. With the shared sites taken as alike it has space group P-1, and 2 symmetry operations map the cell on itself. 1490 distinct ones were relaxed. A lattice cluster expansion proposed most of them, by importance sampling, but every energy is the potential's own. In 1053 the atoms left the framework as they relaxed.

At 300 K, kT = 0.02585 eV. For F1, the 10 largest terms g exp(−ΔE/kT), with ΔE in eV for the cell of 36 atoms above its lowest ordering, and g the number of arrangements that an ordering stands for:
2 × exp(−0.0007/0.02585) = 1.945
2 × exp(−0.0012/0.02585) = 1.908
2 × exp(−0.0012/0.02585) = 1.908
2 × exp(−0.0033/0.02585) = 1.76
1 × exp(−0.0000/0.02585) = 1
2 × exp(−0.1094/0.02585) = 0.02909
2 × exp(−0.1102/0.02585) = 0.02813
2 × exp(−0.1622/0.02585) = 0.003766
2 × exp(−0.1627/0.02585) = 0.003694
2 × exp(−0.1630/0.02585) = 0.003658
The other 1480 orderings add 0.008529.
Z = 8.596, so F = −kT ln Z = -0.0556 eV for the cell, or -1.54 meV/atom. The mean ΔE is 0.0025 eV, so S = ln Z + ⟨ΔE⟩/kT = 2.151 + 0.098 = 2.249 k for the cell, against ln 18564 = 9.829 k for a random arrangement.

At 900 K, kT = 0.07756 eV. For F1, the 10 largest terms g exp(−ΔE/kT), with ΔE in eV for the cell of 36 atoms above its lowest ordering, and g the number of arrangements that an ordering stands for:
2 × exp(−0.0007/0.07756) = 1.982
2 × exp(−0.0012/0.07756) = 1.969
2 × exp(−0.0012/0.07756) = 1.969
2 × exp(−0.0033/0.07756) = 1.916
1 × exp(−0.0000/0.07756) = 1
2 × exp(−0.1094/0.07756) = 0.4882
2 × exp(−0.1102/0.07756) = 0.4828
2 × exp(−0.1622/0.07756) = 0.247
2 × exp(−0.1627/0.07756) = 0.2454
2 × exp(−0.1630/0.07756) = 0.2446
The other 1480 orderings add 3.824.
Z = 14.37, so F = −kT ln Z = -0.2067 eV for the cell, or -5.74 meV/atom. The mean ΔE is 0.0927 eV, so S = ln Z + ⟨ΔE⟩/kT = 2.665 + 1.195 = 3.860 k for the cell, against ln 18564 = 9.829 k for a random arrangement.

For F1 against temperature: the mean energy and the free energy of the arrangements (meV/atom above the lowest state, without vibrations), their entropy and heat capacity (k per atom), the lowest ordering's share, and the Warren–Cowley parameters of nearest shared sites (H-Li), which are negative where unlike neighbours are commoner than by chance. Where the atoms' sizes differ much, that shell can miss the longer bonds, and since the parameters are normalised by the overall composition they can then pass their usual bounds. An ordering's symmetry copies count as arrangements here. A random arrangement's entropy is 0.273 k per atom.
100 K: E +1.8, F +1.3, S 0.061, C 0.000, lowest 13%, α -0.60; 42% has left the framework
200 K: E +1.8, F +0.8, S 0.061, C 0.001, lowest 12%, α -0.61; 43% has left the framework
300 K: E +1.8, F +0.2, S 0.062, C 0.006, lowest 12%, α -0.61; 44% has left the framework
450 K: E +2.0, F -0.6, S 0.068, C 0.026, lowest 11%, α -0.61; 44% has left the framework
600 K: E +2.5, F -1.6, S 0.079, C 0.052, lowest 10%, α -0.60; 45% has left the framework
750 K: E +3.3, F -2.7, S 0.093, C 0.072, lowest 8.4%, α -0.59; 46% has left the framework
900 K: E +4.3, F -4.0, S 0.107, C 0.081, lowest 7.0%, α -0.58; 47% has left the framework
1050 K: E +5.4, F -5.4, S 0.120, C 0.080, lowest 5.7%, α -0.57; 47% has left the framework
1200 K: E +6.4, F -7.1, S 0.130, C 0.075, lowest 4.6%, α -0.55; 47% has left the framework
1500 K: E +8.1, F -10.6, S 0.145, C 0.060, lowest 3.2%, α -0.53; 47% has left the framework; 1.6% rests on samples worth 11 independent ones
1800 K: E +9.5, F -14.5, S 0.155, C 0.048, lowest 2.3%, α -0.52; 46% has left the framework; 2.5% rests on samples worth 13 independent ones

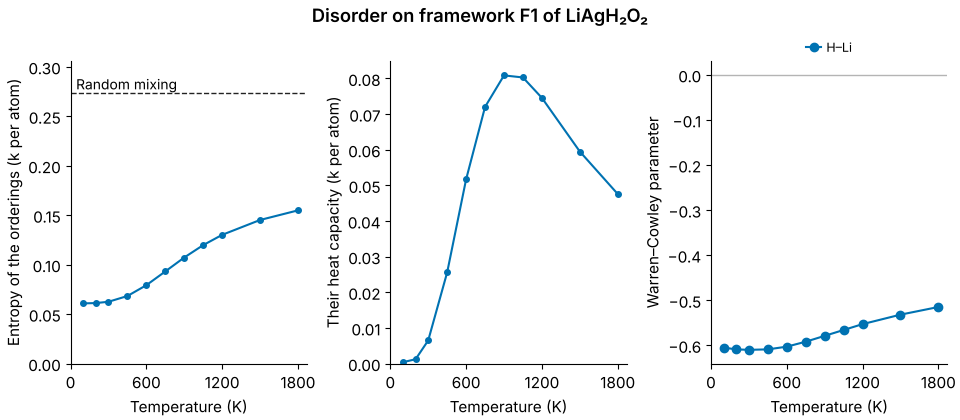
The orderings of framework F1 in equilibrium, without vibrations. Their entropy is 0.062 k per atom at 300 K and 0.107 at 900 K, against 0.273 for random mixing. A negative Warren–Cowley parameter means that unlike neighbours are commoner than by chance; up to 47% of the weight is on orderings that left the framework.

The lowest ordering of F1:
P-1; a 3.151, b 5.638, c 20.099, α 89.5, β 89.0, γ 81.3
Li 2i 0.585 0.980 0.295
Li 2i 0.409 0.349 0.372
Li 2i 0.094 0.817 0.961
Ag 1g 0.000 0.500 0.500
Ag 2i 0.441 0.321 0.171
Ag 2i 0.056 0.842 0.163
Ag 1f 0.500 0.000 0.500
H 2i 0.230 0.660 0.274
H 2i 0.182 0.962 0.390
H 2i 0.799 0.370 0.278
H 2i 0.752 0.674 0.392
H 2i 0.739 0.497 0.939
H 2i 0.700 0.792 0.056
O 2i 0.519 0.321 0.274
O 2i 0.463 0.007 0.396
O 2i 0.127 0.828 0.265
O 2i 0.867 0.507 0.400
O 2i 0.020 0.161 0.940
O 2i 0.635 0.666 0.931
Li has 4 O at 1.88–2.04 Å; Ag has 2 O at 2.07–2.10 Å; H has 1 O at 0.97 Å.
Volume 9.80 Å³/atom. Energy +1.8 meV/atom.

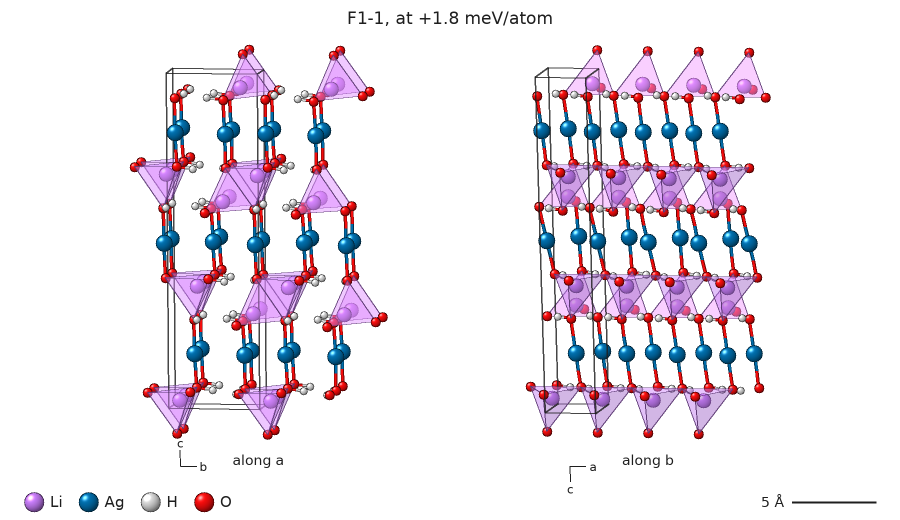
F1-1, at +1.8 meV/atom, seen along a (left) and along b (right), with its conventional cell outlined. Polyhedra are drawn round Li.

The special quasirandom structure of F1, relaxed:
P1; a 3.557, b 4.973, c 20.097, α 85.0, β 88.8, γ 84.2
Li 0.906 0.500 0.292
Li 0.461 0.326 0.050
Li 0.932 0.164 0.966
Li 0.464 0.855 0.954
Li 0.929 0.638 0.034
Li 0.931 0.795 0.630
Ag 0.994 0.458 0.497
Ag 0.435 0.673 0.167
Ag 0.950 0.187 0.159
Ag 0.993 0.782 0.838
Ag 0.482 0.275 0.834
Ag 0.523 0.966 0.502
H 0.839 0.141 0.390
H 0.711 0.071 0.274
H 0.822 0.818 0.390
H 0.272 0.841 0.275
H 0.257 0.482 0.379
H 0.281 0.460 0.940
H 0.276 0.917 0.059
H 0.719 0.378 0.611
H 0.718 0.140 0.717
H 0.286 0.133 0.609
H 0.309 0.076 0.727
H 0.245 0.678 0.723
O 0.394 0.658 0.271
O 0.678 0.993 0.400
O 0.942 0.150 0.261
O 0.996 0.482 0.394
O 0.976 0.780 0.939
O 0.974 0.239 0.057
O 0.425 0.280 0.938
O 0.417 0.736 0.059
O 0.414 0.952 0.604
O 0.473 0.228 0.730
O 0.962 0.443 0.600
O 0.052 0.819 0.734
Li has 3 or 4 O at 1.83–2.16 Å; Ag has 2 O at 2.04–2.16 Å; H has 1 O at 0.96–1.01 Å.
Volume 9.78 Å³/atom. Energy +85.2 meV/atom.

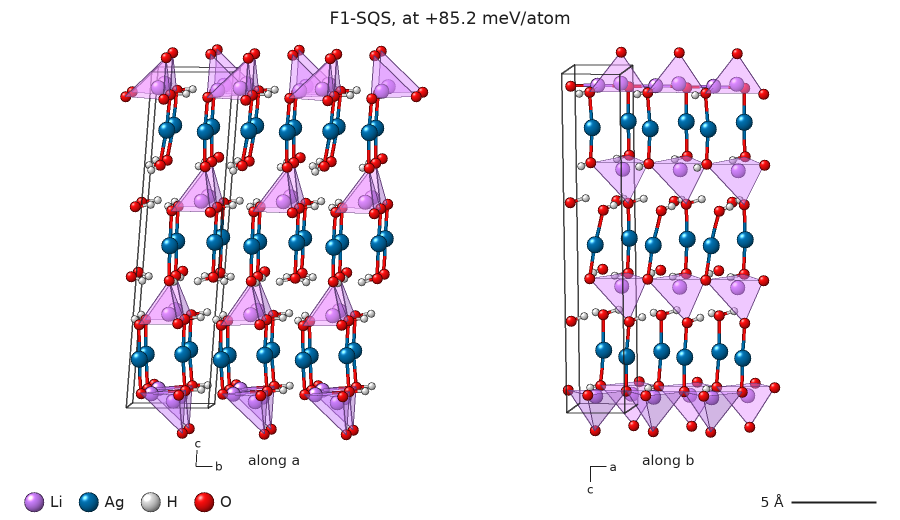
F1-SQS, at +85.2 meV/atom, seen along a (left) and along b (right), with its conventional cell outlined. Polyhedra are drawn round Li where four to nine neighbours enclose it.

## Framework F2

Framework F2 was taken from state S8. In its cell of 48 atoms, H and Ag share sites, which gives 735471 arrangements. With the shared sites taken as alike it has space group P1, and 1 symmetry operations map the cell on itself. 722 distinct ones were relaxed. A lattice cluster expansion proposed most of them, by importance sampling, but every energy is the potential's own. In 428 the atoms left the framework as they relaxed.

At 300 K, kT = 0.02585 eV. For F2, the 10 largest terms g exp(−ΔE/kT), with ΔE in eV for the cell of 48 atoms above its lowest ordering, and g the number of arrangements that an ordering stands for:
1 × exp(−0.0000/0.02585) = 1
1 × exp(−0.0288/0.02585) = 0.3282
5.073 × exp(−0.8437/0.02585) = 3.396e-14
1 × exp(−0.8587/0.02585) = 3.758e-15
5.543 × exp(−1.2447/0.02585) = 6.81e-21
3.698 × exp(−1.2402/0.02585) = 5.409e-21
1 × exp(−1.2081/0.02585) = 5.065e-21
1 × exp(−1.2171/0.02585) = 3.579e-21
1 × exp(−1.2212/0.02585) = 3.057e-21
1 × exp(−1.2221/0.02585) = 2.951e-21
The other 712 orderings add 0.
Z = 1.328, so F = −kT ln Z = -0.0073 eV for the cell, or -0.15 meV/atom. The mean ΔE is 0.0071 eV, so S = ln Z + ⟨ΔE⟩/kT = 0.284 + 0.275 = 0.559 k for the cell, against ln 735471 = 13.508 k for a random arrangement.

At 900 K, kT = 0.07756 eV. For F2, the 10 largest terms g exp(−ΔE/kT), with ΔE in eV for the cell of 48 atoms above its lowest ordering, and g the number of arrangements that an ordering stands for:
1 × exp(−0.0000/0.07756) = 1
1 × exp(−0.0288/0.07756) = 0.6898
5.073 × exp(−0.8437/0.07756) = 9.562e-05
1 × exp(−0.8587/0.07756) = 1.555e-05
5.543 × exp(−1.2447/0.07756) = 5.937e-07
3.698 × exp(−1.2402/0.07756) = 4.197e-07
1 × exp(−1.2081/0.07756) = 1.717e-07
1 × exp(−1.2171/0.07756) = 1.53e-07
1 × exp(−1.2212/0.07756) = 1.451e-07
1 × exp(−1.2221/0.07756) = 1.434e-07
The other 712 orderings add 1.45e-06.
Z = 1.69, so F = −kT ln Z = -0.0407 eV for the cell, or -0.85 meV/atom. The mean ΔE is 0.0118 eV, so S = ln Z + ⟨ΔE⟩/kT = 0.525 + 0.152 = 0.677 k for the cell, against ln 735471 = 13.508 k for a random arrangement.

For F2 against temperature: the mean energy and the free energy of the arrangements (meV/atom above the lowest state, without vibrations), their entropy and heat capacity (k per atom), the lowest ordering's share, and the Warren–Cowley parameters of nearest shared sites (H-Ag), which are negative where unlike neighbours are commoner than by chance. Where the atoms' sizes differ much, that shell can miss the longer bonds, and since the parameters are normalised by the overall composition they can then pass their usual bounds. An ordering's symmetry copies count as arrangements here. A random arrangement's entropy is 0.281 k per atom.
100 K: E +2.4, F +2.4, S 0.003, C 0.008, lowest 97%, α -1.25
200 K: E +2.5, F +2.4, S 0.009, C 0.008, lowest 84%, α -1.25
300 K: E +2.6, F +2.3, S 0.012, C 0.005, lowest 75%, α -1.25
450 K: E +2.6, F +2.1, S 0.013, C 0.003, lowest 68%, α -1.25
600 K: E +2.6, F +1.9, S 0.014, C 0.002, lowest 64%, α -1.25
750 K: E +2.7, F +1.8, S 0.014, C 0.001, lowest 61%, α -1.25
900 K: E +2.7, F +1.6, S 0.014, C 0.001, lowest 59%, α -1.25
1050 K: E +2.7, F +1.4, S 0.014, C 0.001, lowest 58%, α -1.25
1200 K: E +2.7, F +1.2, S 0.014, C 0.002, lowest 57%, α -1.25
1500 K: E +2.8, F +0.8, S 0.015, C 0.008, lowest 55%, α -1.25
1800 K: E +3.2, F +0.4, S 0.018, C 0.027, lowest 53%, α -1.25; 1.8% rests on samples worth 2 independent ones

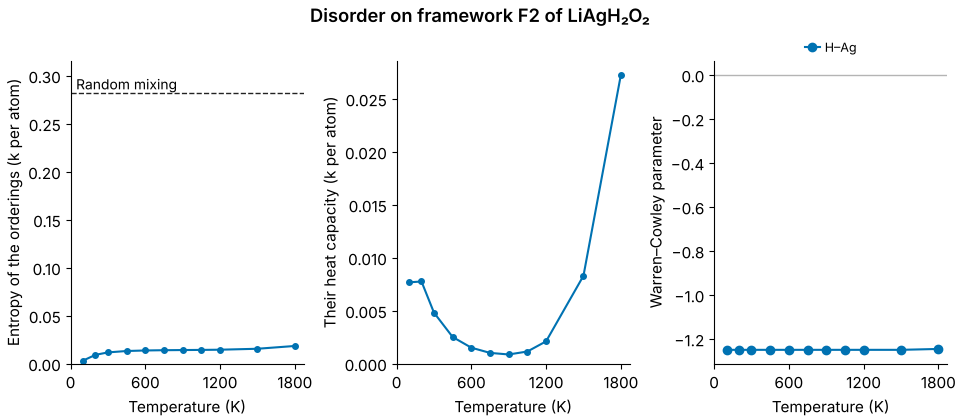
The orderings of framework F2 in equilibrium, without vibrations. Their entropy is 0.012 k per atom at 300 K and 0.014 at 900 K, against 0.281 for random mixing. A negative Warren–Cowley parameter means that unlike neighbours are commoner than by chance.

The lowest ordering of F2:
P1; a 3.150, b 11.327, c 13.566, α 97.4, β 90.5, γ 91.9
Li 0.296 0.604 0.469
Li 0.793 0.437 0.084
Li 0.722 0.103 0.467
Li 0.291 0.935 0.084
Li 0.829 0.604 0.968
Li 0.220 0.435 0.584
Li 0.236 0.102 0.968
Li 0.791 0.937 0.584
Ag 0.292 0.404 0.282
Ag 0.277 0.136 0.269
Ag 0.739 0.902 0.282
Ag 0.833 0.638 0.271
Ag 0.768 0.403 0.782
Ag 0.777 0.136 0.769
Ag 0.246 0.903 0.783
Ag 0.285 0.637 0.770
H 0.788 0.758 0.436
H 0.194 0.624 0.110
H 0.234 0.256 0.434
H 0.378 0.909 0.444
H 0.625 0.415 0.447
H 0.799 0.782 0.118
H 0.651 0.126 0.108
H 0.287 0.283 0.116
H 0.322 0.757 0.935
H 0.902 0.625 0.609
H 0.751 0.256 0.935
H 0.888 0.908 0.944
H 0.152 0.415 0.942
H 0.282 0.784 0.617
H 0.134 0.131 0.607
H 0.721 0.282 0.616
O 0.802 0.672 0.424
O 0.783 0.868 0.129
O 0.350 0.110 0.115
O 0.227 0.170 0.422
O 0.285 0.369 0.128
O 0.327 0.430 0.437
O 0.890 0.611 0.116
O 0.676 0.928 0.437
O 0.340 0.672 0.923
O 0.286 0.870 0.629
O 0.836 0.112 0.615
O 0.740 0.169 0.922
O 0.712 0.368 0.628
O 0.852 0.430 0.936
O 0.200 0.609 0.615
O 0.186 0.928 0.937
Li has 4 O at 1.87–2.02 Å; Ag has 2 O at 2.07–2.09 Å; H has 1 O at 0.97 Å.
Volume 9.99 Å³/atom. Energy +2.4 meV/atom.

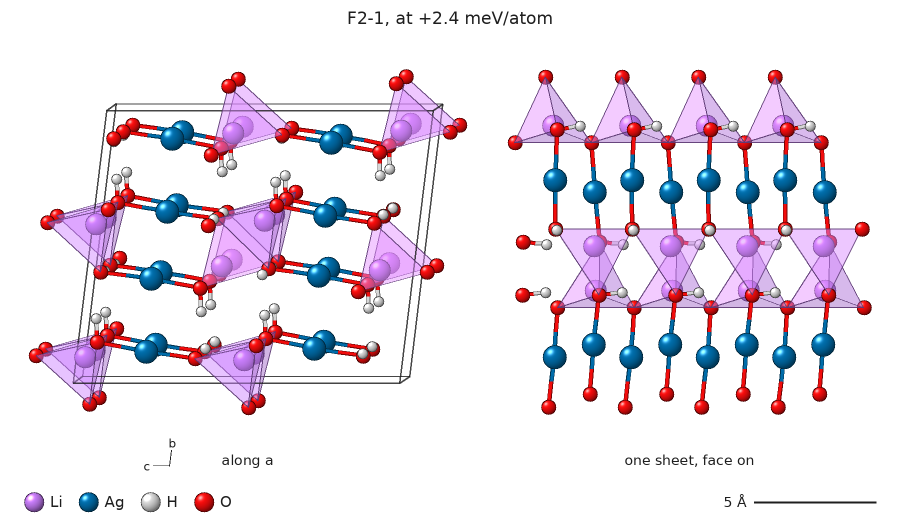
F2-1, at +2.4 meV/atom, seen along a (left) and as one sheet, face on (right), with its conventional cell outlined. Polyhedra are drawn round Li.

The special quasirandom structure of F2, relaxed:
P1; a 3.901, b 11.838, c 12.122, α 88.8, β 89.5, γ 89.8
Li 0.692 0.605 0.490
Li 0.245 0.484 0.876
Li 0.247 0.044 0.581
Li 0.727 0.929 0.945
Li 0.238 0.610 0.054
Li 0.730 0.461 0.341
Li 0.771 0.123 0.048
Li 0.215 0.902 0.432
Ag 0.698 0.435 0.678
Ag 0.274 0.863 0.763
Ag 0.741 0.665 0.858
Ag 0.250 0.100 0.859
Ag 0.747 0.270 0.860
Ag 0.249 0.122 0.249
Ag 0.760 0.921 0.250
Ag 0.738 0.118 0.413
H 0.756 0.084 0.728
H 0.172 0.628 0.637
H 0.183 0.742 0.573
H 0.761 0.180 0.641
H 0.538 0.869 0.569
H 0.406 0.424 0.494
H 0.243 0.789 0.942
H 0.187 0.435 0.173
H 0.696 0.653 0.211
H 0.679 0.747 0.117
H 0.027 0.625 0.331
H 0.280 0.261 0.086
H 0.065 0.946 0.070
H 0.927 0.435 0.071
H 0.735 0.770 0.384
H 0.235 0.336 0.306
O 0.159 0.660 0.563
O 0.250 0.872 0.935
O 0.749 0.089 0.877
O 0.762 0.098 0.647
O 0.749 0.440 0.845
O 0.637 0.446 0.509
O 0.239 0.643 0.901
O 0.302 0.882 0.592
O 0.660 0.666 0.129
O 0.721 0.850 0.406
O 0.238 0.072 0.423
O 0.281 0.179 0.086
O 0.228 0.417 0.295
O 0.163 0.450 0.088
O 0.781 0.628 0.337
O 0.837 0.971 0.091
Li has 3 or 4 O at 1.89–2.27 Å (uncounted ones from 2.35); Ag has 2 O at 1.97–2.17 Å; H has 1 O at 0.96–1.04 Å.
Volume 11.66 Å³/atom. Energy +125.4 meV/atom.

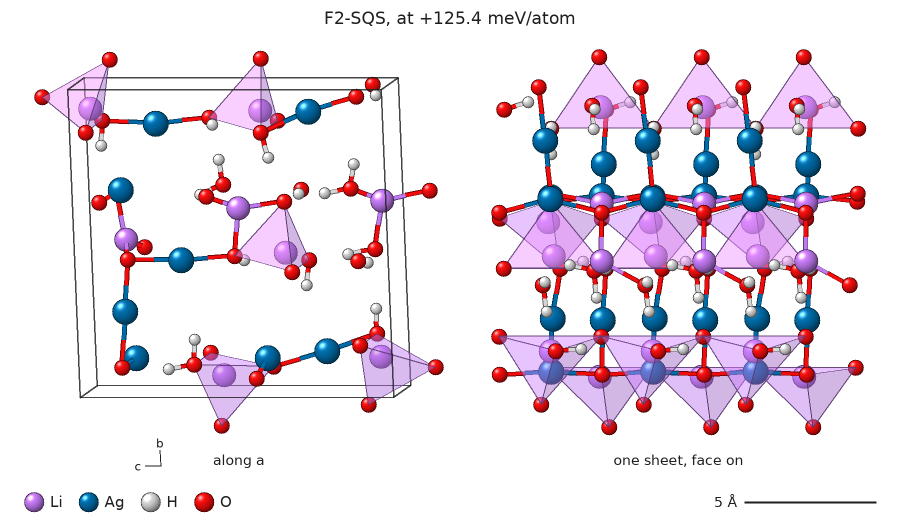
F2-SQS, at +125.4 meV/atom, seen along a (left) and as one sheet, face on (right), with its conventional cell outlined. Polyhedra are drawn round Li where four to nine neighbours enclose it.

## Competing phases

145 phases of these elements were relaxed in the same potential. They are known or predicted structures, some with an element swapped. The lowest mixture of them with the composition LiAgH2O2, by shares of the atoms, with formation energies in eV per atom:
0.2500 of Ag2O (Pn-3m), -0.0551
0.5000 of LiH3O2 (C2/m), -1.4178
0.2500 of LiOH (P42/mbc), -1.7166
The mixture's formation energy is -1.1518 and that of the lowest state of LiAgH2O2 is -1.1513 eV per atom, so the crystal lies 0.5 meV/atom above the mixture at 0 K, without zero-point energy. At 0 K in this potential, LiAgH2O2 is unstable against decomposition into Ag2O, LiH3O2 and LiOH. A competing phase that the list lacks would raise that height.

Other phases, with the space group that each started in, its formation energy in eV per atom and its height in meV per atom above that mixture's plane, which isn't unique, as the mixture has fewer phases than elements:
Ag3O (P-31m) -0.055, 0
LiOH (P4/nmm) -1.714, +2
LiOH (Aem2) -1.714, +2
LiAg3O2 (Ibam) -0.607, +13
Ag2O (Ibam) -0.036, +19
LiH3O2 (P21/c) -1.398, +20
LiOH (C2/m) -1.691, +26
H2O (Cmc21) -1.089, +30
H2O (P63cm) -1.088, +31
H2O (R-3) -1.087, +32
H2O (P41212) -1.086, +33
O2 (C2/m) 0.000, +52
O2 (P41212) 0.001, +53
AgO (P21/c) 0.001, +55
Ag (Fm-3m) 0.000, +56
AgO (I41/a) 0.003, +58
Ag (P63/mmc) 0.001, +58
Ag (P63/mmc) 0.004, +61
Ag4O3 (I41/amd) 0.021, +76
LiAgO (I4/mmm) -1.104, +80
LiAgO2 (P42/mmc) -0.818, +83
Li3AgO3 (P42/mnm) -1.422, +84
AgO (C2/c) 0.040, +94
AgO (Cccm) 0.040, +94
Ag4O3 (P4/mmm) 0.041, +95
LiAg3O4 (P-43n) -0.369, +109
LiAgO2 (P21/c) -0.790, +112
LiAg2O2 (Pnma) -0.616, +116
Ag2O (P-3m1) 0.062, +117
LiAgO2 (C2/m) -0.784, +118
LiAgO2 (Pmna) -0.782, +119
LiO (P63/mmc) -1.613, +135
Li4Ag3O6 (Cm) -0.954, +143
LiO (P-62m) -1.602, +147
Li4Ag3O6 (C2/m) -0.950, +147
Ag3O4 (P21/c) 0.097, +151
Li4Ag3O6 (C2/m) -0.939, +158
Li3Ag2O4 (C2/m) -1.024, +160
Li3Ag2O4 (C2) -1.021, +163
Li2AgO2 (Immm) -1.244, +166
LiO (Immm) -1.568, +181
Ag2O3 (Fdd2) 0.132, +186
LiO (Cmce) -1.562, +187
LiO8 (Cm) -0.210, +219
LiO2 (Pbca) -0.954, +229
LiO2 (Pnnm) -0.954, +230
Li2O (Fm-3m) -2.070, +244
LiO2 (Pa-3) -0.933, +251
LiAg15 (P-6m2) -0.017, +251
LiO3 (Imm2) -0.619, +282
LiAg8 (I4/mmm) -0.038, +395
LiAg7 (Fm-3m) -0.042, +438
Li2Ag13 (P-1) -0.044, +464
LiAg6 (R-3m) -0.022, +518
LiAg5 (Cmmm) -0.059, +562
Li3Ag13 (Amm2) -0.061, +631
LiAg4 (I4/m) -0.075, +659
Li2Ag7 (P-62m) -0.063, +746
LiAg3 (I4/mmm) -0.095, +809
LiAg3 (P63/mmc) -0.089, +814
LiAg3 (Pm-3m) -0.087, +816
Li3Ag8 (C2/m) -0.100, +880
Li2Ag5 (C2/m) -0.102, +923
Li2Ag5 (C2/c) -0.085, +939
Li3Ag7 (C2/m) -0.103, +970
Li3Ag7 (C2/m) -0.098, +975
LiAg2 (Fddd) -0.110, +1076
LiAg2 (Pnma) -0.107, +1079
Li4Ag7 (Immm) -0.109, +1179
Li3Ag5 (Cmmm) -0.113, +1214
Li3Ag5 (I-4m2) -0.112, +1215
Li2Ag3 (C2/c) -0.120, +1292
Li2Ag3 (I4/mmm) -0.106, +1306
Li5Ag7 (P-1) -0.123, +1345
Li5Ag7 (C2/m) -0.107, +1361
Li3Ag4 (C2/m) -0.125, +1384
Li3Ag4 (R-3) -0.121, +1388
Li4Ag5 (C2/m) -0.129, +1434
Li4Ag5 (C2/m) -0.125, +1437
Li5Ag6 (C2/m) -0.130, +1467
LiAg (I41/amd) -0.139, +1612
LiAg (Pm-3m) -0.136, +1614
LiAg (I41/amd) -0.117, +1634
Li6H4O (Cmcm) -0.848, +1637
H2 (Cmce) 0.000, +1652
H2 (I4/mmm) 0.001, +1653
H2 (P63/mmc) 0.003, +1655
H2 (I4/mmm) 0.003, +1656
Li6Ag5 (I4/mmm) -0.125, +1780
Li6Ag5 (Immm) -0.094, +1811
Li5Ag4 (C2/m) -0.126, +1812
Li5Ag4 (I4/mmm) -0.114, +1825
Li4Ag3 (C2/m) -0.124, +1869
Li4Ag3 (Immm) -0.121, +1872
Li7Ag5 (P-1) -0.121, +1912
Li7Ag5 (C2/m) -0.074, +1959
Li3Ag2 (C2/m) -0.120, +1969
Li3Ag2 (Cmcm) -0.119, +1970
Li3Ag2 (P4/mmm) -0.106, +1983
Li8Ag5 (I-43m) -0.117, +2025
Li5Ag3 (P4/mmm) -0.105, +2069
LiH (Fm-3m) -0.470, +2079
Li2Ag (Cmcm) -0.109, +2207
Li2Ag (Pnma) -0.100, +2216
Li6H5 (C2/m) -0.364, +2266
Li9Ag4 (Fmm2) -0.090, +2312
Li7Ag3 (C2/m) -0.089, +2339
Li5Ag2 (C2/m) -0.095, +2381
Li3H2 (R-3m) -0.335, +2393
Li5Ag2 (R-3m) -0.073, +2403
Li8Ag3 (C2/m) -0.092, +2429
Li3Ag (Pmmn) -0.089, +2509
Li3Ag (I4/mmm) -0.086, +2512
Li3Ag (Fm-3m) -0.084, +2513
Li3Ag (P63/mmc) -0.081, +2516
Li2H (Pmmn) -0.255, +2593
Li7Ag2 (P-31m) -0.048, +2644
Li15Ag4 (I-43d) -0.071, +2660
Li4Ag (I4/m) -0.068, +2699
Li13Ag3 (Amm2) -0.051, +2759
Li3H (P63/mcm) -0.189, +2808
Li5Ag (C2/m) -0.052, +2828
Li6Ag (R-3m) -0.040, +2920
Li4H (R-3m) -0.138, +2948
Li13Ag2 (P-1) -0.036, +2957
Li7Ag (R-3m) -0.032, +2989
Li8Ag (I4/mmm) -0.032, +3036
Li8H (P-3m1) -0.069, +3176
Li15Ag (P-6m2) -0.013, +3220
Li (P63/mmc) 0.000, +3445
Li (R-3m) 0.000, +3445
Li (Fm-3m) 0.001, +3445
Li (Im-3m) 0.002, +3447

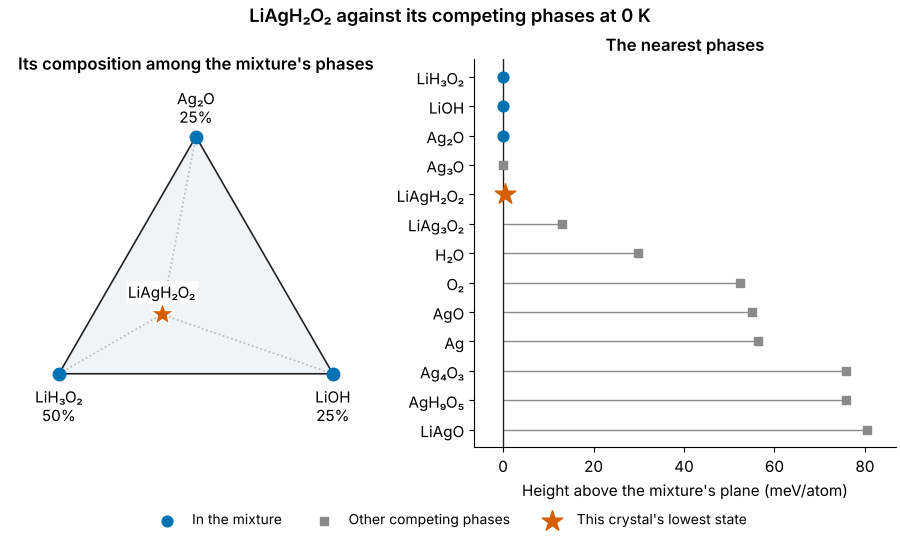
At 0 K the lowest state of LiAgH2O2 lies 0.5 meV/atom above the lowest mixture of the competing phases that were tried, which by shares of the atoms is 50% LiH3O2, 25% LiOH and 25% Ag2O. On the right, the lowest form of each nearby phase is set against a plane through the mixture's energies. With fewer phases than elements that plane isn't unique, so the other phases' heights depend on its choice.

## The polymorphs against temperature

A polymorph is one ordered structure, or one framework with all its orderings, and states of nearly the same structure count as one. Its free energy is its static energy, with the free energy of its own orderings if it has any, plus harmonic vibrations, which for a framework are interpolated between those of up to three orderings. The symmetry copies of a framework's lowest ordering don't count as entropy in it, though some may remain where its symmetry wasn't found. Polymorphs don't mix: at each temperature the crystal takes the one of lowest free energy. The harmonic estimate flatters floppy frameworks, above all when hot, and knows nothing of melting. Orderings are worked out for only a few frameworks at most, so any other polymorph has no entropy of mixing, and its free energy is an upper bound.

The polymorphs in order of free energy at 300 K, with the space group (at a tolerance of its own, so it can differ from the other tables') and the volume in Å³/atom of the lowest state, and the energy in meV per atom above the products: static, and then the free energy at 100, 300, 600 and 900 K:
S1, P-1, 9.86: +0.5; +1.2, +5.1, +53.3, +111.2 (orderings of one framework, which takes in F1)
S3, P21/c, 9.73: +1.6; +2.7, +7.0, +56.8, +117.6
F2, P1, 9.99: +3.0; +3.8, +7.5, +56.4, +116.2 (orderings of one framework)
S2, P21/c, 9.43: +1.3; +2.8, +7.6, +58.5, +120.5
S19, P21/c, 9.72: +4.6; +4.5, +8.4, +57.4, +117.0
S24, P-1, 9.71: +5.2; +4.9, +8.6, +57.2, +116.5
F1-7, P1, 9.72: +5.3; +5.9, +9.8, +58.8, +118.7 (vibrations borrowed from the most alike state)
S10, P-1, 9.39: +3.1; +4.9, +10.0, +61.4, +123.8
S55, Cc, 9.67: +7.4; +7.4, +11.2, +60.2, +119.9
S40, P1, 9.62: +6.4; +7.7, +11.8, +61.6, +122.5
S33, P1, 9.52: +6.0; +7.4, +11.9, +62.4, +124.0
S116, P-1, 9.61: +9.6; +9.1, +12.1, +59.7, +118.0
S112, P-1, 9.66: +9.5; +9.5, +12.7, +60.8, +119.7
S106, Cc, 9.60: +9.3; +9.3, +12.8, +61.2, +120.5
S49, C2/c, 9.43: +7.1; +8.5, +13.1, +63.6, +125.2
S420, P-1, 9.80: +17.7; +14.6, +15.8, +60.0, +114.5 (soft modes, so its free energy is rough)
S189, P1, 9.62: +11.7; +12.3, +16.1, +65.3, +125.3
S379, P1, 9.64: +16.5; +14.7, +17.0, +63.0, +119.7
S483, P1, 9.76: +19.9; +17.1, +18.6, +63.2, +118.2 (soft modes, so its free energy is rough)
S358, Cc, 9.72: +16.0; +15.8, +19.4, +67.8, +127.0
S469, P212121, 10.04: +19.4; +17.9, +20.9, +67.9, +125.4
S650, P2/c, 10.48: +25.5; +24.7, +28.2, +76.3, +135.0 (vibrations borrowed from the most alike state)

Would LiAgH2O2 split into other compounds? At each temperature in K, its lowest polymorph, that polymorph's free energy in meV per atom above the products', so that it splits where this is positive, and the reaction:
0 (static): S1, +0.5; 2 LiAgH2O2 → Ag2O + LiH3O2 + LiOH
100: S1, +1.2; 2 LiAgH2O2 → Ag2O + LiH3O2 + LiOH
200: S1, +3.0; 12 LiAgH2O2 → 4 Ag3O + 6 LiH3O2 + 6 LiOH + O2 (gas)
300: S1, +5.1; 12 LiAgH2O2 → 4 Ag3O + 6 LiH3O2 + 6 LiOH + O2 (gas)
450: S1, +23.3; 4 LiAgH2O2 → 4 Ag + 4 LiOH + 2 H2O (gas) + O2 (gas)
600: S1, +53.3; 4 LiAgH2O2 → 4 Ag + 4 LiOH + 2 H2O (gas) + O2 (gas)
750: S1, +82.6; 4 LiAgH2O2 → 4 Ag + 4 LiOH + 2 H2O (gas) + O2 (gas)
900: S1, +111.2; 4 LiAgH2O2 → 4 Ag + 4 LiOH + 2 H2O (gas) + O2 (gas)

In this potential, at 100 K LiAgH2O2 is within 5 meV/atom of Ag2O, LiH3O2 and LiOH, which is taken as too close to call; at 200 K it is within 5 meV/atom of Ag3O, LiH3O2, LiOH and O2 gas, which is taken as too close to call; at 300 K it is unstable, and would split into Ag3O, LiH3O2, LiOH and O2 gas; at 450, 600, 750 and 900 K it is unstable, and would split into Ag, LiOH, H2O gas and O2 gas. The products are the lowest mixture of the competing phases at each temperature, as ordered harmonic solids or ideal gases at 1 bar. There are no liquids, so a temperature at which a gas appears is rough. They form no solid solutions, which flatters a hot crystal. Nothing here says how fast it would split. Among the products at 0 K, LiOH came from a known structure with an element swapped. Ag2O had over 1% of imaginary modes in a small supercell, which were counted as real, so the products' free energy is rough.

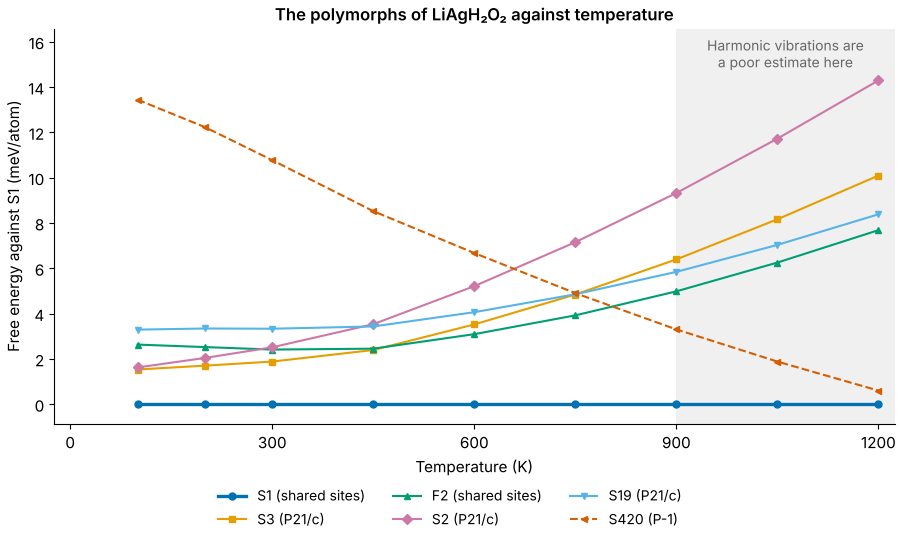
The free energies of the 6 polymorphs that come nearest to the lowest at some temperature up to 900 K, each with harmonic vibrations and any orderings of its own. The lowest is S1 from 100 to 900 K. The next is S3 at 300 K, 1.9 meV/atom higher, and S420 at 900 K, 3.3 meV/atom higher. Dashed lines are rough: S420 owes much to soft modes, where the harmonic estimate is poor.

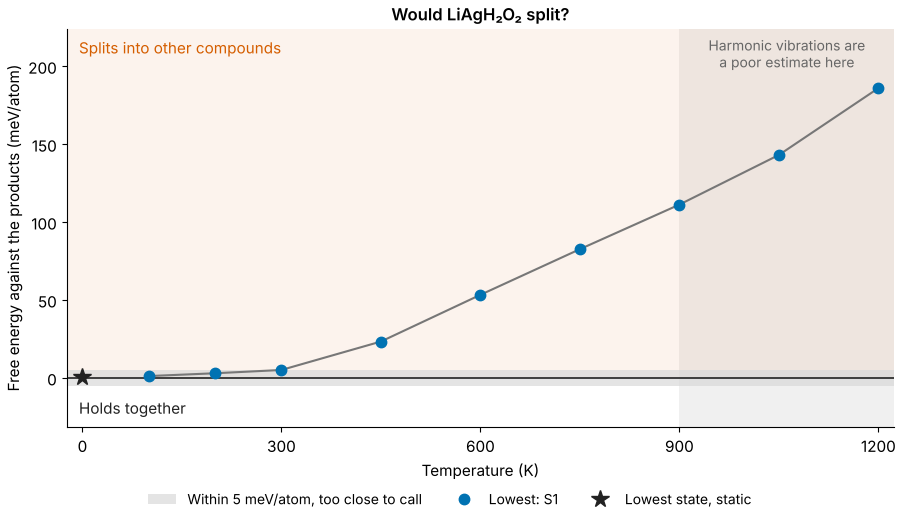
The free energy of the lowest polymorph against the lowest products at each temperature, in the learned potential with harmonic vibrations on both sides. It lies at +5.1 meV/atom at 300 K and +111.2 at 900 K. The products are Ag3O, LiH3O2, LiOH and O2 gas at 300 K, and Ag, LiOH, H2O gas and O2 gas at 900 K. By 1200 K they are Ag, Li2O, H2O gas and O2 gas. They form no solid solutions, and nothing is allowed to melt.
